# The orderings of Yb8Sm4Eu15 on framework F1

Yb8Sm4Eu15 is treated as an alloy, with no charges. This lists ways in which its elements can be arranged on one framework, each relaxed, atoms and cell together. These energies come from a learned interatomic potential, not from DFT, and are for static structures at zero pressure.

Framework F1 was taken from state S2. In its cell of 54 atoms, Sm, Eu and Yb share sites, which gives 1031615430415877967660 arrangements. With the shared sites taken as alike it has space group R3m, and 4 symmetry operations map the cell on itself. 5095 distinct ones were relaxed. A lattice cluster expansion proposed most of them, by importance sampling, but every energy is the potential's own.

The mean cell, in Å and degrees: a 3.851, b 6.694, c 84.917, α 90.7, β 91.3, γ 90.0
Every site is shared.
The shared sites:
1 0.134 0.448 0.269
2 0.098 0.435 0.195
3 0.616 0.609 0.232
4 0.653 0.621 0.306
5 0.634 0.947 0.269
6 0.597 0.935 0.195
7 0.116 0.109 0.232
8 0.153 0.121 0.306
9 0.468 0.224 0.936
10 0.801 0.669 0.602
11 0.356 0.854 0.713
12 0.023 0.411 0.047
13 0.319 0.507 0.639
14 0.542 0.585 0.084
15 0.431 0.212 0.862
16 0.894 0.701 0.787
17 0.727 0.646 0.454
18 0.283 0.497 0.565
19 0.505 0.237 0.010
20 0.746 0.985 0.491
21 0.856 0.354 0.713
22 0.412 0.874 0.825
23 0.190 0.134 0.380
24 0.819 0.008 0.639
25 0.486 0.898 0.973
26 0.042 0.085 0.084
27 0.264 0.159 0.528
28 0.560 0.924 0.121
29 0.709 0.973 0.417
30 0.875 0.028 0.750
31 0.394 0.201 0.787
32 0.783 0.997 0.565
33 0.338 0.181 0.675
34 0.005 0.737 0.010
35 0.246 0.485 0.491
36 0.949 0.385 0.899
37 0.968 0.724 0.936
38 0.931 0.713 0.862
39 0.579 0.597 0.158
40 0.209 0.474 0.417
41 0.449 0.886 0.899
42 0.671 0.960 0.343
43 0.912 0.374 0.825
44 0.690 0.634 0.380
45 0.986 0.398 0.973
46 0.764 0.658 0.528
47 0.060 0.423 0.121
48 0.172 0.460 0.343
49 0.375 0.528 0.750
50 0.838 0.681 0.675
51 0.079 0.097 0.158
52 0.301 0.170 0.602
53 0.523 0.911 0.047
54 0.227 0.147 0.454

Each line gives the elements on the shared sites in that order, the space group before relaxing if it isn't P1, the number of arrangements that symmetry makes the same as this one, the relaxed volume in Å³/atom, and the energy in meV per atom above the lowest state of Yb8Sm4Eu15 that the search found. These are the 100 lowest of the 5095, in no order.

Sm Sm Sm Sm Sm Sm Sm Sm Eu Eu Eu Eu Eu Eu Eu Eu Eu Yb Eu Eu Eu Eu Eu Eu Eu Eu Eu Eu Eu Eu Eu Eu Eu Eu Eu Eu Eu Eu Yb Yb Yb Yb Yb Eu Yb Yb Yb Yb Yb Yb Yb Yb Yb Yb, Cm, ×2, 40.26, +0.1
Sm Sm Sm Sm Sm Sm Sm Sm Eu Eu Eu Eu Eu Eu Eu Eu Eu Eu Eu Eu Eu Eu Eu Eu Eu Eu Eu Eu Eu Eu Eu Eu Eu Eu Eu Eu Yb Eu Eu Yb Yb Yb Yb Yb Yb Yb Yb Yb Yb Yb Yb Yb Yb Yb, Cm, ×2, 40.24, +0.1
Sm Sm Sm Sm Sm Sm Sm Sm Yb Eu Eu Eu Eu Eu Eu Eu Eu Eu Eu Eu Eu Eu Yb Eu Eu Eu Eu Eu Eu Eu Eu Eu Eu Eu Eu Eu Eu Eu Yb Yb Yb Yb Yb Eu Yb Yb Yb Yb Yb Yb Eu Yb Yb Yb, Cm, ×2, 40.24, +0.1
Sm Sm Sm Sm Sm Sm Sm Sm Eu Eu Eu Eu Eu Eu Eu Eu Eu Eu Eu Eu Eu Eu Eu Eu Eu Eu Eu Eu Eu Eu Yb Eu Eu Eu Eu Eu Eu Eu Yb Yb Yb Yb Yb Yb Yb Yb Yb Yb Yb Yb Yb Yb Yb Eu, Cm, ×2, 40.26, +0.3
Sm Sm Sm Sm Sm Sm Sm Sm Eu Eu Eu Eu Eu Eu Eu Eu Eu Eu Eu Eu Yb Eu Eu Eu Eu Eu Eu Eu Eu Eu Eu Eu Eu Eu Eu Eu Eu Eu Yb Yb Yb Eu Yb Yb Yb Yb Yb Yb Yb Yb Yb Yb Yb Yb, Cm, ×2, 40.24, +0.1
Sm Sm Sm Sm Sm Sm Sm Sm Eu Eu Eu Eu Eu Eu Eu Eu Eu Eu Eu Eu Eu Eu Yb Eu Eu Eu Eu Eu Eu Eu Eu Eu Eu Eu Eu Eu Eu Eu Yb Yb Yb Yb Yb Yb Yb Yb Yb Yb Yb Yb Eu Yb Yb Yb, Cm, ×2, 40.26, 0.0
Sm Sm Sm Sm Sm Sm Sm Sm Eu Eu Eu Eu Eu Eu Eu Eu Eu Eu Yb Eu Eu Eu Eu Eu Eu Eu Eu Eu Eu Eu Eu Eu Eu Eu Eu Eu Eu Eu Yb Yb Yb Eu Yb Yb Yb Yb Yb Yb Yb Yb Yb Yb Yb Yb, Cm, ×2, 40.24, +0.2
Sm Sm Sm Sm Sm Sm Sm Sm Eu Eu Eu Yb Eu Eu Eu Eu Eu Eu Eu Eu Eu Eu Eu Eu Eu Eu Eu Eu Eu Eu Eu Eu Eu Eu Eu Eu Eu Eu Yb Eu Yb Yb Yb Yb Yb Yb Yb Yb Yb Yb Yb Yb Yb Yb, Cm, ×2, 40.25, +0.2
Sm Sm Sm Sm Sm Sm Sm Sm Eu Eu Eu Eu Eu Eu Eu Eu Eu Eu Eu Yb Eu Eu Yb Eu Eu Eu Eu Eu Eu Eu Eu Eu Eu Eu Eu Eu Eu Eu Yb Yb Yb Yb Yb Yb Yb Yb Eu Yb Yb Yb Eu Yb Yb Yb, Cm, ×2, 40.26, +0.2
Sm Sm Sm Sm Sm Sm Sm Sm Eu Eu Eu Eu Eu Eu Eu Eu Eu Eu Eu Eu Eu Eu Eu Eu Eu Eu Eu Eu Eu Eu Eu Eu Eu Eu Eu Eu Eu Yb Yb Yb Yb Yb Yb Yb Yb Yb Eu Yb Yb Yb Yb Yb Yb Yb, Cm, ×2, 40.25, +0.3
Sm Sm Sm Sm Sm Sm Sm Sm Eu Eu Eu Eu Eu Eu Eu Eu Eu Eu Eu Eu Eu Eu Eu Eu Eu Eu Eu Eu Eu Eu Eu Eu Eu Yb Eu Eu Eu Eu Yb Yb Yb Yb Yb Eu Yb Yb Yb Yb Yb Yb Yb Yb Yb Yb, Cm, ×2, 40.24, +0.1
Sm Sm Sm Sm Sm Sm Sm Sm Eu Eu Eu Yb Eu Eu Eu Eu Eu Eu Eu Eu Eu Eu Eu Eu Eu Eu Eu Eu Eu Eu Eu Eu Eu Eu Eu Eu Eu Eu Yb Yb Yb Yb Yb Yb Yb Yb Yb Yb Yb Yb Yb Yb Eu Yb, Cm, ×2, 40.25, +0.1
Sm Sm Sm Sm Sm Sm Sm Sm Eu Eu Yb Eu Eu Eu Eu Eu Eu Eu Eu Eu Eu Eu Yb Eu Eu Eu Eu Eu Eu Eu Eu Eu Eu Eu Eu Eu Eu Eu Yb Yb Yb Yb Yb Yb Yb Yb Yb Yb Yb Eu Eu Yb Yb Yb, Cm, ×2, 40.26, +0.2
Sm Sm Sm Sm Sm Sm Sm Sm Eu Eu Eu Yb Eu Eu Eu Eu Eu Eu Eu Eu Eu Eu Eu Eu Eu Eu Eu Eu Eu Eu Eu Eu Eu Eu Eu Eu Eu Eu Eu Yb Yb Yb Yb Yb Yb Yb Yb Yb Yb Yb Yb Yb Yb Yb, Cm, ×2, 40.26, +0.2
Sm Sm Sm Sm Sm Sm Sm Sm Eu Eu Eu Eu Eu Eu Eu Eu Eu Eu Eu Eu Eu Eu Yb Eu Eu Yb Eu Eu Eu Eu Eu Eu Eu Eu Eu Eu Eu Eu Yb Yb Yb Yb Yb Yb Yb Yb Yb Yb Yb Yb Eu Yb Yb Eu, Cm, ×2, 40.27, +0.3
Sm Sm Sm Sm Sm Sm Sm Sm Eu Eu Eu Eu Eu Eu Eu Eu Eu Eu Eu Eu Eu Eu Yb Eu Eu Yb Eu Eu Eu Eu Eu Eu Eu Eu Eu Eu Eu Eu Yb Yb Yb Yb Yb Eu Yb Yb Yb Yb Yb Yb Eu Yb Yb Yb, Cm, ×2, 40.24, +0.1
Sm Sm Sm Sm Sm Sm Sm Sm Eu Eu Eu Eu Eu Eu Eu Eu Eu Eu Eu Yb Eu Eu Yb Eu Eu Eu Eu Eu Eu Eu Eu Eu Eu Eu Eu Eu Eu Eu Yb Yb Yb Eu Yb Yb Yb Yb Yb Yb Yb Yb Eu Yb Yb Yb, Cm, ×2, 40.24, +0.3
Sm Sm Sm Sm Sm Sm Sm Sm Eu Eu Eu Eu Eu Eu Eu Eu Eu Eu Eu Eu Eu Eu Yb Eu Eu Eu Eu Eu Eu Eu Eu Eu Eu Eu Yb Eu Eu Eu Yb Yb Yb Yb Yb Yb Yb Yb Yb Yb Yb Yb Eu Yb Yb Eu, Cm, ×2, 40.25, +0.1
Sm Sm Sm Sm Sm Sm Sm Sm Eu Eu Eu Eu Eu Eu Eu Eu Eu Eu Eu Eu Eu Eu Yb Eu Eu Eu Eu Eu Eu Eu Eu Eu Yb Eu Eu Eu Eu Eu Yb Eu Yb Yb Yb Yb Yb Yb Yb Yb Yb Yb Eu Yb Yb Yb, Cm, ×2, 40.25, +0.3
Sm Sm Sm Sm Sm Sm Sm Sm Eu Eu Eu Eu Eu Eu Eu Eu Eu Eu Eu Eu Yb Eu Yb Eu Eu Eu Eu Eu Eu Eu Eu Eu Eu Eu Eu Eu Eu Eu Yb Yb Yb Yb Yb Yb Yb Yb Yb Yb Yb Eu Eu Yb Yb Yb, Cm, ×2, 40.27, +0.2
Sm Sm Sm Sm Sm Sm Sm Sm Eu Eu Eu Eu Eu Yb Eu Eu Eu Eu Eu Eu Eu Eu Eu Eu Eu Eu Eu Eu Eu Eu Eu Eu Eu Eu Eu Eu Eu Eu Yb Yb Yb Yb Yb Yb Yb Yb Yb Yb Yb Yb Eu Yb Yb Yb, Cm, ×2, 40.24, +0.1
Sm Sm Sm Sm Sm Sm Sm Sm Eu Eu Eu Eu Eu Eu Eu Eu Eu Eu Eu Eu Eu Eu Yb Eu Eu Eu Eu Eu Eu Eu Eu Eu Eu Eu Eu Eu Eu Eu Yb Yb Yb Yb Yb Yb Yb Yb Yb Eu Yb Yb Yb Yb Yb Yb, Cm, ×2, 40.27, +0.2
Sm Sm Sm Sm Sm Sm Sm Sm Eu Eu Eu Eu Eu Eu Eu Eu Eu Eu Eu Eu Eu Eu Eu Eu Eu Eu Eu Eu Eu Eu Eu Yb Eu Eu Eu Eu Eu Eu Yb Yb Yb Yb Yb Yb Yb Yb Eu Yb Yb Yb Yb Yb Yb Yb, Cm, ×2, 40.26, +0.3
Sm Sm Sm Sm Sm Sm Sm Sm Eu Eu Eu Eu Eu Eu Eu Eu Eu Eu Eu Eu Eu Eu Yb Eu Eu Eu Eu Eu Eu Eu Eu Eu Eu Eu Eu Eu Eu Yb Yb Yb Yb Yb Eu Yb Yb Yb Yb Yb Yb Yb Eu Yb Yb Yb, Cm, ×2, 40.26, +0.2
Sm Sm Sm Sm Sm Sm Sm Sm Yb Eu Eu Eu Eu Eu Eu Eu Eu Eu Eu Eu Eu Eu Eu Eu Eu Eu Eu Eu Eu Eu Eu Eu Eu Eu Eu Eu Eu Eu Yb Yb Eu Yb Yb Yb Yb Yb Yb Yb Yb Yb Yb Yb Yb Yb, Cm, ×2, 40.26, +0.3
Sm Sm Sm Sm Sm Sm Sm Sm Eu Eu Eu Eu Eu Eu Eu Eu Eu Yb Eu Eu Eu Eu Yb Eu Eu Eu Eu Eu Eu Eu Eu Eu Eu Eu Eu Eu Eu Eu Yb Yb Yb Yb Yb Yb Yb Yb Yb Yb Yb Yb Eu Eu Yb Yb, Cm, ×2, 40.27, +0.2
Sm Sm Sm Sm Sm Sm Sm Sm Eu Eu Eu Eu Eu Eu Eu Eu Eu Eu Eu Eu Eu Eu Eu Eu Eu Eu Eu Yb Eu Eu Eu Eu Eu Eu Eu Eu Eu Eu Yb Yb Yb Yb Yb Yb Yb Yb Yb Eu Yb Yb Yb Yb Yb Yb, Cm, ×2, 40.25, +0.1
Sm Sm Sm Sm Sm Sm Sm Sm Eu Eu Eu Eu Yb Eu Eu Eu Eu Eu Eu Eu Eu Eu Eu Eu Eu Eu Eu Eu Eu Eu Eu Eu Eu Eu Eu Eu Eu Eu Yb Yb Yb Eu Yb Yb Yb Yb Yb Yb Yb Yb Yb Yb Yb Yb, Cm, ×2, 40.25, +0.1
Sm Sm Sm Sm Sm Sm Sm Sm Eu Eu Eu Eu Eu Eu Eu Eu Eu Eu Eu Eu Eu Eu Yb Yb Eu Eu Eu Eu Eu Eu Eu Eu Eu Eu Eu Eu Eu Eu Yb Yb Yb Yb Yb Yb Yb Yb Yb Yb Yb Eu Eu Yb Yb Yb, Cm, ×2, 40.27, +0.3
Sm Sm Sm Sm Sm Sm Sm Sm Eu Eu Eu Eu Eu Eu Eu Yb Eu Eu Eu Eu Eu Eu Yb Eu Eu Eu Eu Eu Eu Eu Eu Eu Eu Eu Eu Eu Eu Eu Yb Yb Yb Yb Yb Yb Yb Yb Yb Yb Eu Yb Eu Yb Yb Yb, Cm, ×2, 40.27, +0.2
Sm Sm Sm Sm Sm Sm Sm Sm Yb Eu Eu Eu Eu Eu Eu Eu Eu Eu Eu Eu Eu Eu Eu Eu Eu Eu Eu Eu Eu Eu Eu Eu Eu Eu Eu Eu Eu Eu Yb Yb Yb Yb Yb Yb Yb Yb Yb Yb Yb Yb Eu Yb Yb Yb, Cm, ×2, 40.24, +0.1
Sm Sm Sm Sm Sm Sm Sm Sm Eu Eu Eu Eu Eu Eu Eu Yb Eu Eu Eu Eu Eu Eu Yb Eu Eu Eu Eu Eu Eu Eu Eu Eu Eu Eu Eu Eu Eu Eu Yb Yb Yb Yb Yb Eu Yb Yb Yb Yb Yb Yb Eu Yb Yb Yb, Cm, ×2, 40.25, +0.1
Sm Sm Sm Sm Sm Sm Sm Sm Yb Eu Eu Eu Eu Eu Eu Eu Eu Eu Eu Eu Eu Eu Eu Eu Eu Eu Eu Eu Eu Eu Eu Eu Eu Eu Eu Eu Eu Eu Yb Eu Yb Yb Yb Yb Yb Yb Yb Yb Yb Yb Yb Yb Yb Yb, Cm, ×2, 40.25, +0.1
Sm Sm Sm Sm Sm Sm Sm Sm Eu Eu Eu Eu Eu Eu Eu Eu Eu Eu Eu Eu Eu Eu Eu Eu Eu Eu Eu Eu Eu Eu Eu Eu Eu Yb Eu Eu Eu Eu Yb Yb Yb Yb Yb Yb Eu Yb Yb Yb Yb Yb Yb Yb Yb Yb, Cm, ×2, 40.26, +0.3
Sm Sm Sm Sm Sm Sm Sm Sm Eu Eu Eu Eu Eu Eu Eu Eu Eu Eu Eu Eu Eu Eu Eu Eu Eu Eu Eu Eu Eu Eu Eu Eu Eu Eu Yb Eu Eu Eu Yb Yb Yb Yb Yb Yb Yb Yb Yb Eu Yb Yb Yb Yb Yb Yb, Cm, ×2, 40.25, +0.1
Sm Sm Sm Sm Sm Sm Sm Sm Eu Eu Eu Eu Eu Yb Eu Eu Eu Eu Eu Eu Eu Eu Yb Eu Eu Eu Eu Eu Eu Eu Eu Eu Eu Eu Eu Eu Eu Eu Yb Yb Yb Yb Yb Yb Yb Yb Yb Yb Yb Yb Eu Yb Yb Eu, Cm, ×2, 40.27, +0.3
Sm Sm Sm Sm Sm Sm Sm Sm Eu Eu Eu Eu Eu Eu Eu Eu Eu Eu Eu Eu Eu Eu Eu Yb Eu Eu Eu Eu Eu Eu Eu Eu Eu Eu Eu Eu Eu Eu Yb Yb Yb Eu Yb Yb Yb Yb Yb Yb Yb Yb Yb Yb Yb Yb, Cm, ×2, 40.24, +0.2
Sm Sm Sm Sm Sm Sm Sm Sm Yb Eu Eu Eu Eu Eu Eu Eu Eu Eu Eu Eu Eu Eu Yb Eu Eu Eu Eu Eu Eu Eu Eu Eu Eu Eu Eu Eu Eu Eu Yb Yb Yb Yb Yb Yb Eu Yb Yb Yb Yb Yb Eu Yb Yb Yb, Cm, ×2, 40.27, +0.2
Sm Sm Sm Sm Sm Sm Sm Sm Eu Eu Eu Eu Eu Eu Eu Eu Eu Eu Eu Eu Eu Eu Yb Eu Eu Eu Eu Eu Yb Eu Eu Eu Eu Eu Eu Eu Eu Eu Yb Yb Yb Yb Yb Eu Yb Yb Yb Yb Yb Yb Eu Yb Yb Yb, Cm, ×2, 40.26, +0.1
Sm Sm Sm Sm Sm Sm Sm Sm Eu Eu Eu Eu Eu Eu Eu Eu Eu Eu Eu Eu Eu Eu Eu Eu Eu Yb Eu Eu Eu Eu Eu Eu Eu Eu Eu Eu Eu Eu Yb Yb Yb Yb Yb Yb Yb Yb Yb Yb Yb Yb Eu Yb Yb Yb, Cm, ×2, 40.25, +0.1
Sm Sm Sm Sm Sm Sm Sm Sm Eu Eu Yb Eu Eu Eu Eu Eu Eu Eu Eu Eu Eu Eu Yb Eu Eu Eu Eu Eu Eu Eu Eu Eu Eu Eu Eu Eu Eu Eu Yb Eu Yb Yb Yb Yb Yb Yb Yb Yb Yb Yb Eu Yb Yb Yb, Cm, ×2, 40.25, +0.2
Sm Sm Sm Sm Sm Sm Sm Sm Eu Eu Eu Eu Eu Eu Eu Eu Eu Eu Eu Eu Eu Eu Eu Eu Eu Yb Eu Eu Eu Eu Eu Eu Eu Eu Eu Eu Eu Eu Yb Eu Yb Yb Yb Yb Yb Yb Yb Yb Yb Yb Yb Yb Yb Yb, Cm, ×2, 40.25, +0.1
Sm Sm Sm Sm Sm Sm Sm Sm Eu Eu Eu Eu Eu Eu Eu Eu Eu Eu Eu Yb Eu Eu Eu Eu Eu Eu Eu Eu Eu Eu Eu Eu Eu Eu Eu Eu Eu Eu Yb Yb Yb Yb Yb Yb Yb Yb Yb Eu Yb Yb Yb Yb Yb Yb, Cm, ×2, 40.24, +0.1
Sm Sm Sm Sm Sm Sm Sm Sm Eu Eu Eu Eu Eu Eu Eu Eu Eu Eu Eu Eu Eu Eu Eu Eu Eu Eu Eu Eu Eu Eu Eu Eu Eu Eu Yb Eu Eu Eu Yb Eu Yb Yb Yb Yb Yb Yb Yb Yb Yb Yb Yb Yb Yb Yb, Cm, ×2, 40.26, +0.1
Sm Sm Sm Sm Sm Sm Sm Sm Eu Eu Eu Eu Eu Eu Eu Eu Eu Eu Eu Eu Eu Eu Yb Eu Eu Eu Eu Eu Eu Eu Eu Eu Eu Eu Eu Eu Eu Eu Yb Yb Yb Yb Yb Yb Yb Yb Eu Yb Yb Yb Yb Yb Yb Yb, Cm, ×2, 40.27, +0.2
Sm Sm Sm Sm Sm Sm Sm Sm Eu Eu Eu Eu Eu Eu Eu Eu Eu Eu Eu Eu Eu Eu Eu Eu Eu Eu Eu Eu Eu Eu Eu Yb Eu Eu Eu Eu Eu Eu Yb Yb Yb Yb Yb Yb Yb Yb Yb Eu Yb Yb Yb Yb Yb Yb, Cm, ×2, 40.24, +0.1
Sm Sm Sm Sm Sm Sm Sm Sm Eu Eu Eu Eu Eu Eu Eu Eu Eu Eu Eu Eu Eu Eu Yb Yb Eu Eu Eu Eu Eu Eu Eu Eu Eu Eu Eu Eu Eu Eu Yb Yb Yb Yb Yb Yb Yb Yb Eu Yb Yb Yb Eu Yb Yb Yb, Cm, ×2, 40.27, +0.3
Sm Sm Sm Sm Sm Sm Sm Sm Eu Eu Eu Eu Eu Eu Eu Eu Eu Yb Eu Eu Eu Eu Eu Eu Eu Eu Eu Eu Eu Eu Eu Eu Eu Eu Eu Eu Eu Eu Yb Eu Yb Yb Yb Yb Yb Yb Yb Yb Yb Yb Yb Yb Yb Yb, Cm, ×2, 40.25, +0.1
Sm Sm Sm Sm Sm Sm Sm Sm Eu Eu Eu Eu Eu Eu Eu Yb Eu Eu Eu Eu Eu Eu Eu Eu Eu Eu Eu Eu Eu Eu Eu Eu Eu Eu Eu Eu Eu Eu Yb Yb Yb Yb Yb Yb Yb Yb Yb Yb Yb Yb Yb Yb Yb Eu, Cm, ×2, 40.26, +0.3
Sm Sm Sm Sm Sm Sm Sm Sm Eu Eu Eu Eu Eu Eu Eu Yb Eu Eu Eu Eu Eu Eu Eu Eu Eu Eu Eu Eu Eu Eu Eu Eu Eu Eu Eu Eu Eu Eu Yb Yb Yb Yb Yb Eu Yb Yb Yb Yb Yb Yb Yb Yb Yb Yb, Cm, ×2, 40.26, +0.1
Sm Sm Sm Sm Sm Sm Sm Sm Eu Eu Eu Eu Eu Eu Eu Eu Eu Yb Eu Eu Eu Eu Eu Eu Eu Eu Eu Eu Eu Eu Eu Eu Eu Eu Eu Eu Eu Eu Yb Yb Yb Yb Yb Yb Yb Yb Yb Yb Yb Yb Eu Yb Yb Yb, Cm, ×2, 40.23, +0.1
Sm Sm Sm Sm Sm Sm Sm Sm Eu Eu Eu Eu Eu Eu Eu Eu Eu Eu Eu Eu Eu Eu Eu Eu Eu Eu Eu Eu Yb Eu Eu Eu Eu Eu Eu Eu Eu Eu Yb Yb Yb Eu Yb Yb Yb Yb Yb Yb Yb Yb Yb Yb Yb Yb, Cm, ×2, 40.26, +0.2
Sm Sm Sm Sm Sm Sm Sm Sm Eu Eu Eu Eu Eu Eu Eu Eu Eu Eu Yb Eu Eu Eu Eu Eu Eu Eu Eu Eu Eu Eu Eu Eu Eu Eu Eu Eu Eu Eu Eu Yb Yb Yb Yb Yb Yb Yb Yb Yb Yb Yb Yb Yb Yb Yb, Cm, ×2, 40.26, +0.1
Sm Sm Sm Sm Sm Sm Sm Sm Eu Eu Eu Eu Eu Eu Eu Yb Eu Eu Eu Eu Eu Eu Eu Eu Eu Eu Eu Eu Eu Eu Eu Eu Eu Eu Eu Eu Eu Eu Yb Yb Yb Yb Yb Yb Yb Yb Yb Yb Eu Yb Yb Yb Yb Yb, Cm, ×2, 40.27, +0.2
Sm Sm Sm Sm Sm Sm Sm Sm Eu Eu Eu Eu Eu Eu Eu Eu Eu Eu Yb Eu Eu Eu Eu Eu Eu Eu Eu Eu Eu Eu Eu Eu Eu Eu Eu Eu Eu Eu Yb Yb Yb Yb Yb Yb Yb Yb Yb Eu Yb Yb Yb Yb Yb Yb, Cm, ×2, 40.26, +0.1
Sm Sm Sm Sm Sm Sm Sm Sm Eu Eu Eu Eu Eu Eu Eu Eu Eu Eu Yb Eu Eu Eu Yb Eu Eu Eu Eu Eu Eu Eu Eu Eu Eu Eu Eu Eu Eu Eu Yb Yb Yb Yb Yb Yb Eu Yb Yb Yb Yb Yb Eu Yb Yb Yb, Cm, ×2, 40.27, +0.2
Sm Sm Sm Sm Sm Sm Sm Sm Eu Eu Eu Eu Eu Eu Eu Eu Eu Eu Eu Eu Eu Eu Eu Eu Eu Eu Eu Eu Eu Eu Eu Yb Eu Eu Eu Eu Eu Eu Eu Yb Yb Yb Yb Yb Yb Yb Yb Yb Yb Yb Yb Yb Yb Yb, Cm, ×2, 40.25, +0.1
Sm Sm Sm Sm Sm Sm Sm Sm Eu Eu Eu Eu Eu Eu Eu Eu Yb Eu Eu Eu Eu Eu Eu Eu Eu Eu Eu Eu Eu Eu Eu Eu Eu Eu Eu Eu Eu Eu Yb Yb Yb Yb Yb Yb Yb Yb Yb Yb Yb Yb Eu Yb Yb Yb, Cm, ×2, 40.24, +0.3
Sm Sm Sm Sm Sm Sm Sm Sm Eu Eu Eu Eu Eu Eu Eu Eu Eu Eu Eu Eu Eu Eu Yb Eu Eu Eu Eu Eu Yb Eu Eu Eu Eu Eu Eu Eu Eu Eu Yb Yb Yb Yb Eu Yb Yb Yb Yb Yb Yb Yb Eu Yb Yb Yb, Cm, ×2, 40.28, +0.3
Sm Sm Sm Sm Sm Sm Sm Sm Eu Eu Eu Eu Eu Eu Eu Eu Eu Eu Eu Eu Yb Eu Eu Eu Eu Eu Eu Eu Eu Eu Eu Eu Eu Eu Eu Eu Eu Eu Yb Yb Yb Yb Yb Yb Yb Yb Yb Eu Yb Yb Yb Yb Yb Yb, Cm, ×2, 40.25, +0.1
Sm Sm Sm Sm Sm Sm Sm Sm Eu Eu Eu Eu Eu Eu Eu Eu Eu Eu Eu Yb Eu Eu Yb Eu Eu Eu Eu Eu Eu Eu Eu Eu Eu Eu Eu Eu Eu Eu Yb Yb Yb Yb Yb Yb Yb Yb Yb Eu Yb Yb Eu Yb Yb Yb, Cm, ×2, 40.26, +0.3
Sm Sm Sm Sm Sm Sm Sm Sm Eu Eu Eu Eu Eu Eu Eu Eu Eu Eu Eu Eu Eu Eu Yb Eu Eu Eu Eu Eu Eu Yb Eu Eu Eu Eu Eu Eu Eu Eu Yb Yb Yb Yb Yb Yb Yb Yb Eu Yb Yb Yb Eu Yb Yb Yb, Cm, ×2, 40.28, +0.3
Sm Sm Sm Sm Sm Sm Sm Sm Eu Eu Eu Eu Eu Eu Eu Eu Eu Eu Eu Eu Eu Eu Eu Eu Eu Eu Eu Eu Eu Eu Eu Eu Eu Yb Eu Eu Eu Eu Yb Eu Yb Yb Yb Yb Yb Yb Yb Yb Yb Yb Yb Yb Yb Yb, Cm, ×2, 40.25, +0.1
Sm Sm Sm Sm Sm Sm Sm Sm Eu Eu Eu Eu Eu Eu Eu Eu Eu Eu Eu Yb Eu Eu Yb Eu Eu Eu Eu Eu Eu Eu Eu Eu Eu Eu Eu Eu Eu Eu Yb Yb Yb Yb Yb Yb Yb Eu Yb Yb Yb Yb Eu Yb Yb Yb, Cm, ×2, 40.25, +0.2
Sm Sm Sm Sm Sm Sm Sm Sm Eu Eu Eu Eu Eu Eu Eu Eu Eu Eu Eu Eu Eu Eu Yb Eu Eu Yb Eu Eu Eu Eu Eu Eu Eu Eu Eu Eu Eu Eu Yb Eu Yb Yb Yb Yb Yb Yb Yb Yb Yb Yb Eu Yb Yb Yb, Cm, ×2, 40.25, +0.2
Sm Sm Sm Sm Sm Sm Sm Sm Eu Eu Eu Eu Eu Eu Eu Eu Eu Eu Eu Eu Eu Eu Eu Eu Eu Eu Eu Eu Eu Eu Yb Eu Eu Eu Eu Eu Eu Eu Eu Yb Yb Yb Yb Yb Yb Yb Yb Yb Yb Yb Yb Yb Yb Yb, Cm, ×2, 40.26, +0.1
Sm Sm Sm Sm Sm Sm Sm Sm Eu Eu Eu Eu Yb Eu Eu Eu Eu Eu Eu Eu Eu Eu Yb Eu Eu Eu Eu Eu Eu Eu Eu Eu Eu Eu Eu Eu Eu Eu Yb Yb Yb Yb Yb Yb Yb Yb Yb Yb Yb Yb Eu Yb Yb Eu, Cm, ×2, 40.27, +0.3
Sm Sm Sm Sm Sm Sm Sm Sm Eu Eu Eu Eu Eu Eu Eu Eu Eu Eu Eu Eu Eu Eu Eu Eu Eu Eu Eu Eu Eu Eu Eu Eu Eu Eu Eu Eu Eu Yb Eu Yb Yb Yb Yb Yb Yb Yb Yb Yb Yb Yb Yb Yb Yb Yb, Cm, ×2, 40.24, +0.1
Sm Sm Sm Sm Sm Sm Sm Sm Eu Eu Eu Eu Eu Eu Yb Eu Eu Eu Eu Eu Eu Eu Yb Eu Eu Eu Eu Eu Eu Eu Eu Eu Eu Eu Eu Eu Eu Eu Yb Yb Yb Yb Yb Yb Yb Yb Eu Yb Yb Yb Eu Yb Yb Yb, Cm, ×2, 40.27, +0.2
Sm Sm Sm Sm Sm Sm Sm Sm Eu Eu Eu Eu Eu Eu Eu Yb Eu Eu Eu Eu Eu Eu Yb Eu Eu Eu Eu Eu Eu Eu Eu Eu Eu Eu Eu Eu Eu Eu Yb Yb Yb Yb Eu Yb Yb Yb Yb Yb Yb Yb Eu Yb Yb Yb, Cm, ×2, 40.27, +0.2
Sm Sm Sm Sm Sm Sm Sm Sm Eu Eu Eu Eu Eu Eu Eu Eu Eu Eu Eu Eu Yb Eu Eu Eu Eu Eu Eu Eu Eu Eu Eu Eu Eu Eu Eu Eu Eu Eu Yb Yb Yb Yb Yb Yb Yb Yb Yb Yb Yb Yb Eu Yb Yb Yb, Cm, ×2, 40.24, +0.1
Sm Sm Sm Sm Sm Sm Sm Sm Eu Eu Eu Eu Eu Eu Yb Eu Eu Eu Eu Eu Eu Eu Eu Eu Eu Eu Eu Eu Eu Eu Eu Eu Eu Eu Eu Eu Eu Eu Eu Yb Yb Yb Yb Yb Yb Yb Yb Yb Yb Yb Yb Yb Yb Yb, Cm, ×2, 40.24, +0.1
Sm Sm Sm Sm Sm Sm Sm Sm Eu Eu Eu Eu Eu Eu Eu Eu Eu Eu Eu Eu Eu Eu Eu Yb Eu Eu Eu Eu Eu Eu Eu Eu Eu Eu Eu Eu Eu Eu Yb Yb Yb Yb Yb Yb Yb Yb Yb Yb Yb Yb Eu Yb Yb Yb, Cm, ×2, 40.24, +0.1
Sm Sm Sm Sm Sm Sm Sm Sm Eu Eu Eu Eu Eu Eu Eu Eu Eu Eu Eu Eu Eu Eu Eu Eu Eu Eu Eu Eu Eu Eu Eu Eu Eu Eu Eu Eu Yb Eu Yb Yb Yb Yb Yb Yb Eu Yb Yb Yb Yb Yb Yb Yb Yb Yb, Cm, ×2, 40.27, +0.2
Sm Sm Sm Sm Sm Sm Sm Sm Eu Eu Eu Eu Eu Eu Eu Eu Eu Eu Eu Eu Eu Eu Eu Eu Eu Eu Eu Eu Eu Eu Eu Eu Eu Eu Eu Eu Eu Eu Yb Yb Yb Yb Yb Yb Yb Yb Yb Yb Yb Yb Yb Yb Yb Yb, Cm, ×2, 40.27, 0.0
Sm Sm Sm Sm Sm Sm Sm Sm Eu Eu Eu Eu Eu Eu Eu Eu Eu Eu Eu Eu Eu Eu Eu Eu Eu Eu Eu Eu Eu Eu Eu Eu Yb Eu Eu Eu Eu Eu Yb Yb Yb Yb Yb Yb Yb Yb Yb Eu Yb Yb Yb Yb Yb Yb, Cm, ×2, 40.26, +0.2
Sm Sm Sm Sm Sm Sm Sm Sm Eu Eu Eu Eu Eu Eu Eu Eu Yb Eu Eu Eu Eu Eu Yb Eu Eu Eu Eu Eu Eu Eu Eu Eu Eu Eu Eu Eu Eu Eu Yb Yb Yb Yb Yb Eu Yb Yb Yb Yb Yb Yb Eu Yb Yb Yb, Cm, ×2, 40.26, +0.2
Sm Sm Sm Sm Sm Sm Sm Sm Yb Eu Eu Eu Eu Eu Eu Eu Eu Eu Eu Eu Eu Eu Eu Eu Eu Eu Eu Eu Eu Eu Eu Eu Eu Eu Eu Eu Eu Eu Yb Yb Yb Yb Yb Yb Yb Yb Eu Yb Yb Yb Yb Yb Yb Yb, Cm, ×2, 40.25, +0.3
Sm Sm Sm Sm Sm Sm Sm Sm Eu Eu Eu Eu Eu Eu Eu Eu Eu Eu Eu Eu Eu Eu Yb Eu Eu Eu Eu Eu Eu Eu Yb Eu Eu Eu Eu Eu Eu Eu Yb Yb Yb Yb Yb Yb Yb Yb Eu Yb Yb Yb Eu Yb Yb Yb, Cm, ×2, 40.28, +0.2
Sm Sm Sm Sm Sm Sm Sm Sm Eu Eu Eu Eu Eu Eu Eu Eu Eu Eu Eu Eu Eu Eu Eu Eu Eu Eu Eu Eu Eu Eu Eu Eu Eu Eu Yb Eu Eu Eu Yb Yb Yb Eu Yb Yb Yb Yb Yb Yb Yb Yb Yb Yb Yb Yb, Cm, ×2, 40.25, +0.1
Sm Sm Sm Sm Sm Sm Sm Sm Eu Eu Eu Eu Eu Eu Eu Eu Eu Eu Eu Eu Eu Eu Yb Eu Eu Eu Eu Eu Eu Eu Eu Eu Eu Eu Eu Eu Eu Yb Yb Yb Yb Yb Yb Eu Yb Yb Yb Yb Yb Yb Eu Yb Yb Yb, Cm, ×2, 40.25, +0.1
Sm Sm Sm Sm Sm Sm Sm Sm Eu Eu Eu Eu Eu Eu Eu Eu Eu Eu Eu Eu Eu Eu Yb Eu Eu Eu Eu Eu Eu Eu Eu Eu Eu Eu Eu Eu Eu Yb Yb Yb Yb Yb Yb Yb Yb Yb Yb Yb Yb Yb Eu Yb Yb Eu, Cm, ×2, 40.27, +0.3
Sm Sm Sm Sm Sm Sm Sm Sm Eu Eu Eu Eu Eu Eu Eu Eu Eu Eu Eu Eu Eu Eu Yb Eu Eu Eu Eu Eu Eu Eu Eu Yb Eu Eu Eu Eu Eu Eu Yb Yb Yb Yb Yb Yb Yb Yb Eu Yb Yb Yb Eu Yb Yb Yb, Cm, ×2, 40.27, +0.2
Sm Sm Sm Sm Sm Sm Sm Sm Eu Eu Eu Eu Eu Eu Eu Eu Eu Eu Eu Eu Eu Eu Eu Yb Eu Eu Eu Eu Eu Eu Eu Eu Eu Eu Eu Eu Eu Eu Yb Yb Yb Yb Yb Yb Yb Yb Yb Eu Yb Yb Yb Yb Yb Yb, Cm, ×2, 40.24, +0.1
Sm Sm Sm Sm Sm Sm Sm Sm Eu Eu Eu Eu Eu Eu Eu Eu Eu Eu Eu Eu Eu Eu Yb Eu Eu Eu Eu Eu Eu Eu Eu Eu Eu Eu Eu Eu Yb Eu Yb Eu Yb Yb Yb Yb Yb Yb Yb Yb Yb Yb Eu Yb Yb Yb, Cm, ×2, 40.26, +0.2
Sm Sm Sm Sm Sm Sm Sm Sm Yb Eu Eu Eu Eu Eu Eu Eu Eu Eu Eu Eu Eu Eu Yb Eu Eu Eu Eu Eu Eu Eu Eu Eu Eu Eu Eu Eu Eu Eu Yb Yb Eu Yb Yb Yb Yb Yb Yb Yb Yb Yb Eu Yb Yb Yb, Cm, ×2, 40.27, +0.2
Sm Sm Sm Sm Sm Sm Sm Sm Eu Eu Eu Eu Eu Eu Eu Eu Eu Eu Eu Eu Eu Eu Eu Eu Eu Eu Eu Eu Eu Yb Eu Eu Eu Eu Eu Eu Eu Eu Yb Yb Yb Yb Yb Yb Yb Yb Yb Yb Yb Yb Eu Yb Yb Yb, Cm, ×2, 40.24, +0.1
Sm Sm Sm Sm Sm Sm Sm Sm Eu Eu Eu Eu Eu Eu Eu Eu Eu Eu Yb Eu Eu Eu Yb Eu Eu Eu Eu Eu Eu Eu Eu Eu Eu Eu Eu Eu Eu Eu Yb Yb Yb Yb Yb Eu Yb Yb Yb Yb Yb Yb Eu Yb Yb Yb, Cm, ×2, 40.24, +0.1
Sm Sm Sm Sm Sm Sm Sm Sm Eu Eu Eu Eu Eu Eu Eu Eu Eu Eu Eu Eu Eu Eu Eu Eu Eu Eu Eu Eu Eu Eu Eu Eu Eu Eu Eu Eu Eu Yb Yb Yb Yb Yb Eu Yb Yb Yb Yb Yb Yb Yb Yb Yb Yb Yb, Cm, ×2, 40.26, +0.2
Sm Sm Sm Sm Sm Sm Sm Sm Eu Eu Eu Eu Eu Eu Eu Eu Eu Eu Eu Eu Eu Eu Eu Eu Eu Yb Eu Eu Eu Eu Eu Eu Eu Eu Eu Eu Eu Eu Yb Yb Yb Yb Yb Yb Yb Yb Eu Yb Yb Yb Yb Yb Yb Yb, Cm, ×2, 40.24, +0.1
Sm Sm Sm Sm Sm Sm Sm Sm Eu Eu Eu Eu Eu Eu Eu Eu Eu Eu Eu Eu Eu Eu Eu Eu Eu Eu Eu Eu Eu Eu Eu Eu Yb Eu Eu Eu Eu Eu Yb Yb Yb Yb Yb Yb Yb Yb Yb Yb Yb Yb Eu Yb Yb Yb, Cm, ×2, 40.24, +0.2
Sm Sm Sm Sm Sm Sm Sm Sm Eu Eu Eu Eu Eu Eu Eu Eu Eu Eu Eu Eu Yb Eu Yb Eu Eu Eu Eu Eu Eu Eu Eu Eu Eu Eu Eu Eu Eu Eu Yb Yb Yb Yb Yb Yb Yb Yb Yb Yb Yb Yb Eu Yb Yb Eu, Cm, ×2, 40.27, +0.3
Sm Sm Sm Sm Sm Sm Sm Sm Eu Eu Eu Eu Eu Eu Eu Eu Eu Eu Eu Yb Eu Eu Eu Eu Eu Eu Eu Eu Eu Eu Eu Eu Eu Eu Eu Eu Eu Eu Yb Yb Yb Eu Yb Yb Yb Yb Yb Yb Yb Yb Yb Yb Yb Yb, Cm, ×2, 40.24, +0.1
Sm Sm Sm Sm Sm Sm Sm Sm Eu Eu Eu Eu Eu Eu Eu Eu Eu Eu Eu Eu Eu Eu Eu Eu Eu Eu Eu Eu Eu Eu Eu Eu Eu Eu Yb Eu Eu Eu Yb Yb Yb Yb Yb Eu Yb Yb Yb Yb Yb Yb Yb Yb Yb Yb, Cm, ×2, 40.25, +0.1
Sm Sm Sm Sm Sm Sm Sm Sm Eu Eu Eu Eu Eu Eu Yb Eu Eu Eu Eu Eu Eu Eu Eu Eu Eu Eu Eu Eu Eu Eu Eu Eu Eu Eu Eu Eu Eu Eu Yb Eu Yb Yb Yb Yb Yb Yb Yb Yb Yb Yb Yb Yb Yb Yb, Cm, ×2, 40.25, +0.1
Sm Sm Sm Sm Sm Sm Sm Sm Eu Eu Eu Eu Eu Eu Eu Eu Eu Eu Eu Eu Eu Eu Eu Eu Eu Eu Yb Eu Eu Eu Eu Eu Eu Eu Eu Eu Eu Eu Yb Yb Yb Yb Yb Yb Yb Eu Yb Yb Yb Yb Yb Yb Yb Yb, Cm, ×2, 40.25, +0.1
Sm Sm Sm Sm Sm Sm Sm Sm Eu Eu Eu Eu Yb Eu Eu Eu Eu Eu Eu Eu Eu Eu Eu Eu Eu Eu Eu Eu Eu Eu Eu Eu Eu Eu Eu Eu Eu Eu Yb Yb Yb Yb Yb Yb Yb Yb Yb Yb Yb Yb Yb Eu Yb Yb, Cm, ×2, 40.26, +0.3
Sm Sm Sm Sm Sm Sm Sm Sm Eu Eu Eu Eu Eu Eu Eu Eu Eu Eu Eu Eu Eu Eu Yb Eu Eu Eu Eu Eu Eu Eu Eu Eu Eu Yb Eu Eu Eu Eu Yb Yb Yb Yb Yb Eu Yb Yb Yb Yb Yb Yb Eu Yb Yb Yb, Cm, ×2, 40.24, +0.1
Sm Sm Sm Sm Sm Sm Sm Sm Eu Eu Eu Eu Eu Eu Yb Eu Eu Eu Eu Eu Eu Eu Eu Eu Eu Eu Eu Eu Eu Eu Eu Eu Eu Eu Eu Eu Eu Eu Yb Yb Yb Yb Yb Yb Yb Yb Yb Yb Yb Yb Eu Yb Yb Yb, Cm, ×2, 40.24, +0.1
Sm Sm Sm Sm Sm Sm Sm Sm Eu Eu Yb Eu Eu Eu Eu Eu Eu Eu Eu Eu Eu Eu Yb Eu Eu Eu Eu Eu Eu Eu Eu Eu Eu Eu Eu Eu Eu Eu Yb Yb Yb Yb Yb Yb Yb Yb Yb Yb Yb Yb Eu Yb Yb Eu, Cm, ×2, 40.27, +0.3

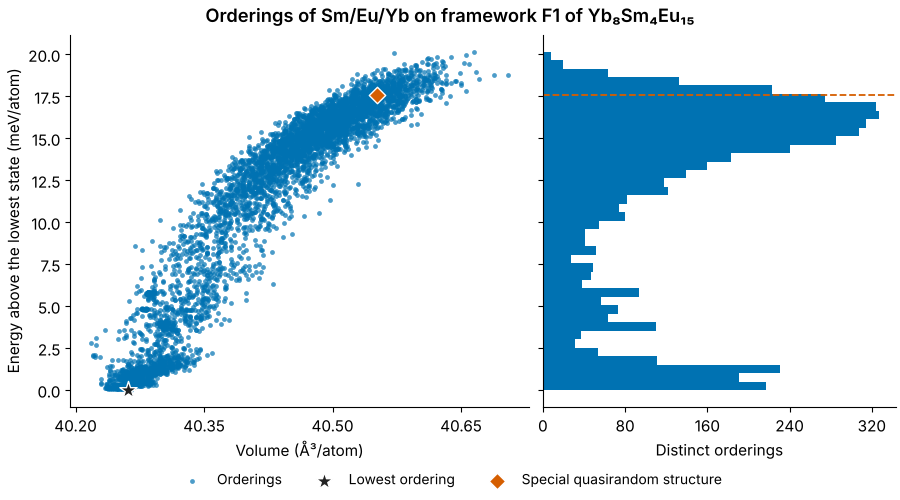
A sample of 5,095 orderings of Sm/Eu/Yb in the 54-atom cell of framework F1, weighted towards low energies, lies from 0.0 to +20.2 meV/atom once relaxed. The special quasirandom structure lies at +17.6.
